# The electronic properties of each polymorph of Fe3Si4Se12F

The nominal charges in Fe3Si4Se12F are Fe +3, Si +4, Se -2 and F -1. A search with a learned interatomic potential found its low states, of which a few were chosen to stand for the rest. The states were relaxed in DFT (VASP 6.6.1, r²SCAN+rVV10, PAW, a cutoff of 600 eV, no spin-orbit coupling and no U), keeping their symmetry. They were picked by the potential's energies, as the lowest states of the close polymorphs and of some unlike ones, with samples of the orderings, so some low states are left out. The relaxations used a coarser k-mesh than the final energies and bands. Spins started parallel, so other magnetic orders weren't tried here. A structure is given by its space group, its conventional cell in Å and degrees, and one atom of each site, with its Wyckoff position and fractional coordinates. Wave vectors and meshes refer to the primitive cell that was calculated, which isn't always the one printed. An atom's neighbours are those within 1.2 times the distance of its nearest, with each distance scaled by the two atoms' covalent radii, and any within the sum of those radii.

The states, with their space group (at a looser tolerance than in the listed structures), their energy in meV per atom above the lowest in DFT and in the learned potential, their volume in Å³/atom, and their r²SCAN+rVV10 gap in eV:
S1 (an ordered state), P1: 0.0, 0.0, 23.68, metal, spin-polarised
S2 (an ordered state), P1: +0.9, +1.1, 23.80, metal, not fully relaxed, spin-polarised
S3 (an ordered state), P1: +1.8, +1.4, 23.83, metal, spin-polarised
S4 (an ordered state), P1: +2.0, +2.2, 23.90, metal, spin-polarised
S24 (an ordered state), P1: +8.4, +11.6, 23.79, metal, not fully relaxed, spin-polarised
F3-1 (one ordering of polymorph F3), P1: +12.0, +11.4, 24.39, metal, spin-polarised
S21 (an ordered state), Cm: +12.8, +11.0, 24.04, metal, spin-polarised
S40 (an ordered state), P1: +15.9, +13.3, 24.40, metal, spin-polarised
S76 (an ordered state), P1: +16.9, +15.1, 24.49, metal, spin-polarised
S18 (an ordered state), P1: +18.7, +10.2, 24.62, metal, not fully relaxed, spin-polarised
S28 (an ordered state), P1: +26.5, +12.2, 24.54, metal, not fully relaxed, spin-polarised
S304 (an ordered state), P1: +30.1, +23.0, 24.80, metal, spin-polarised
S145 (an ordered state), P1: +32.1, +18.1, 23.88, 0.23, spin-polarised
S108 (an ordered state of polymorph S106), P1: +32.3, +16.7, 25.59, metal, spin-polarised
F1-SQS (a special quasirandom structure of polymorph S1), P1: +78.3, +82.3, 25.02, metal, spin-polarised

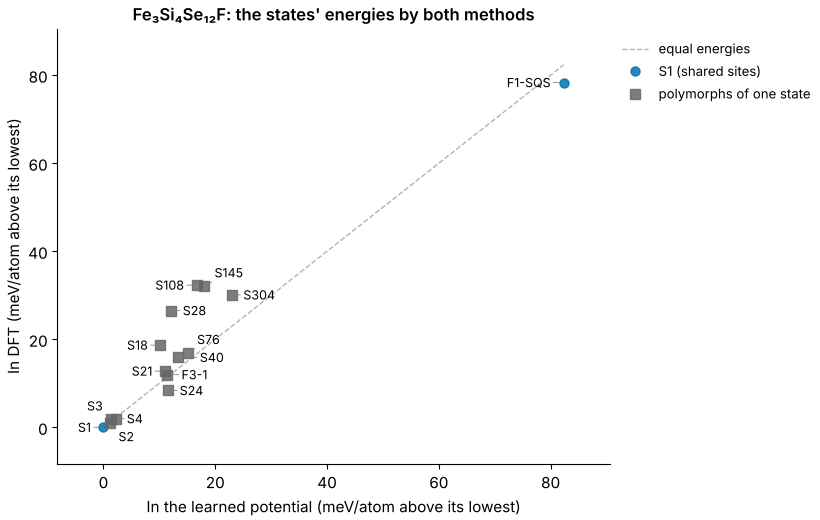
The static energies of the 15 states calculated in r²SCAN+rVV10 against the learned potential's, by polymorph. Both put S1 lowest. After a common shift the two differ by 6.2 meV/atom, as a root mean square.

## Each polymorph's properties

The polymorphs' properties are for static structures, with no thermal expansion and no shift of the gap by vibrations.

Polymorph S1, from its one ordering with a weight in DFT, S1:
volume: 23.68 Å³/atom
share that is metallic: 1.00
r²SCAN+rVV10 gap: 0.000 eV
net moment: 0.500 μB/atom
density of states at the Fermi level: 0.291 per eV and atom

Polymorph S2, which is taken as one ordered structure:
volume: 23.80 Å³/atom
share that is metallic: 1.00
r²SCAN+rVV10 gap: 0.000 eV
net moment: 0.497 μB/atom
density of states at the Fermi level: 0.280 per eV and atom

Polymorph S3, from its one ordering with a weight in DFT, S3:
volume: 23.83 Å³/atom
share that is metallic: 1.00
r²SCAN+rVV10 gap: 0.000 eV
net moment: 0.500 μB/atom
density of states at the Fermi level: 0.292 per eV and atom

Polymorph S4, which is taken as one ordered structure:
volume: 23.90 Å³/atom
share that is metallic: 1.00
r²SCAN+rVV10 gap: 0.000 eV
net moment: 0.492 μB/atom
density of states at the Fermi level: 0.266 per eV and atom

Polymorph S24, which is taken as one ordered structure:
volume: 23.79 Å³/atom
share that is metallic: 1.00
r²SCAN+rVV10 gap: 0.000 eV
net moment: 0.502 μB/atom
density of states at the Fermi level: 0.200 per eV and atom

Polymorph F3, from its one ordering with a weight in DFT, F3-1:
volume: 24.39 Å³/atom
share that is metallic: 1.00
r²SCAN+rVV10 gap: 0.000 eV
net moment: 0.470 μB/atom
density of states at the Fermi level: 0.242 per eV and atom

Polymorph S21, which is taken as one ordered structure:
volume: 24.04 Å³/atom
share that is metallic: 1.00
r²SCAN+rVV10 gap: 0.000 eV
net moment: 0.504 μB/atom
density of states at the Fermi level: 0.286 per eV and atom

Polymorph S40, which is taken as one ordered structure:
volume: 24.40 Å³/atom
share that is metallic: 1.00
r²SCAN+rVV10 gap: 0.000 eV
net moment: 0.558 μB/atom
density of states at the Fermi level: 0.211 per eV and atom

Polymorph S76, which is taken as one ordered structure:
volume: 24.49 Å³/atom
share that is metallic: 1.00
r²SCAN+rVV10 gap: 0.000 eV
net moment: 0.556 μB/atom
density of states at the Fermi level: 0.248 per eV and atom

Polymorph S18, which is taken as one ordered structure:
volume: 24.62 Å³/atom
share that is metallic: 1.00
r²SCAN+rVV10 gap: 0.000 eV
net moment: 0.565 μB/atom
density of states at the Fermi level: 0.236 per eV and atom

Polymorph S28, which is taken as one ordered structure:
volume: 24.54 Å³/atom
share that is metallic: 1.00
r²SCAN+rVV10 gap: 0.000 eV
net moment: 0.596 μB/atom
density of states at the Fermi level: 0.242 per eV and atom

Polymorph S304, which is taken as one ordered structure:
volume: 24.80 Å³/atom
share that is metallic: 1.00
r²SCAN+rVV10 gap: 0.000 eV
net moment: 0.616 μB/atom
density of states at the Fermi level: 0.294 per eV and atom

Polymorph S145, which is taken as one ordered structure:
volume: 23.88 Å³/atom
r²SCAN+rVV10 gap: 0.228 eV
r²SCAN+rVV10 direct gap: 0.428 eV
net moment: 0.650 μB/atom
mean inverse hole mass: 0.10 per electron mass
mean inverse electron mass: 0.52 per electron mass

Polymorph S106, which is taken as one ordered structure, from its state S108:
volume: 25.59 Å³/atom
share that is metallic: 1.00
r²SCAN+rVV10 gap: 0.000 eV
net moment: 0.589 μB/atom
density of states at the Fermi level: 0.314 per eV and atom

The mean density of states of polymorph S1 at 300 K, per eV and atom, every 0.2 eV from -8 eV, with each ordering's valence top or Fermi level at 0:
0.18 0.23 0.26 0.27 0.21 0.27 0.38 0.35 0.12 0.17 0.28 0.35 0.48 0.60 0.63 0.77 0.89 0.93 0.87 0.80 0.77 0.78 0.81 0.89 0.94 0.93 0.92 0.80 0.57 0.62 0.62 0.71 0.87 0.60 0.44 0.35 0.29 0.41 0.37 0.31 0.31 0.20 0.14 0.26 0.44 0.43 0.36 0.40 0.44 0.43 0.36 0.35 0.41 0.51 0.40 0.37 0.30 0.44 0.35 0.47 0.55 0.57 0.51 0.49 0.50 0.41 0.44 0.56 0.47

The mean density of states of polymorph S1 at 900 K, per eV and atom, every 0.2 eV from -8 eV, with each ordering's valence top or Fermi level at 0:
0.18 0.23 0.26 0.27 0.21 0.27 0.38 0.35 0.12 0.17 0.28 0.35 0.48 0.60 0.63 0.77 0.89 0.93 0.87 0.80 0.77 0.78 0.81 0.89 0.94 0.93 0.92 0.80 0.57 0.62 0.62 0.71 0.87 0.60 0.44 0.35 0.29 0.41 0.37 0.31 0.31 0.20 0.14 0.26 0.44 0.43 0.36 0.40 0.44 0.43 0.36 0.35 0.41 0.51 0.40 0.37 0.30 0.44 0.35 0.47 0.55 0.57 0.51 0.49 0.50 0.41 0.44 0.56 0.47

The mean density of states of polymorph S3 at 300 K, per eV and atom, every 0.2 eV from -8 eV, with each ordering's valence top or Fermi level at 0:
0.18 0.23 0.27 0.26 0.21 0.31 0.38 0.33 0.11 0.18 0.28 0.35 0.48 0.59 0.63 0.78 0.88 0.93 0.87 0.80 0.78 0.78 0.81 0.88 0.94 0.93 0.93 0.81 0.56 0.61 0.60 0.74 0.88 0.58 0.44 0.35 0.29 0.41 0.37 0.31 0.31 0.20 0.14 0.26 0.44 0.43 0.36 0.40 0.44 0.45 0.36 0.35 0.42 0.47 0.41 0.37 0.29 0.42 0.38 0.50 0.59 0.59 0.49 0.44 0.49 0.41 0.43 0.58 0.48

The mean density of states of polymorph S3 at 900 K, per eV and atom, every 0.2 eV from -8 eV, with each ordering's valence top or Fermi level at 0:
0.18 0.23 0.27 0.26 0.21 0.31 0.38 0.33 0.11 0.18 0.28 0.35 0.48 0.59 0.63 0.78 0.88 0.93 0.87 0.80 0.78 0.78 0.81 0.88 0.94 0.93 0.93 0.81 0.56 0.61 0.60 0.74 0.88 0.58 0.44 0.35 0.29 0.41 0.37 0.31 0.31 0.20 0.14 0.26 0.44 0.43 0.36 0.40 0.44 0.45 0.36 0.35 0.42 0.47 0.41 0.37 0.29 0.42 0.38 0.50 0.59 0.59 0.49 0.44 0.49 0.41 0.43 0.58 0.48

The mean density of states of polymorph F3 at 300 K, per eV and atom, every 0.2 eV from -8 eV, with each ordering's valence top or Fermi level at 0:
0.14 0.27 0.26 0.21 0.27 0.30 0.39 0.33 0.12 0.18 0.17 0.44 0.54 0.47 0.62 0.68 0.76 0.91 0.84 0.86 0.88 0.93 0.80 0.87 0.90 0.94 0.92 0.74 0.58 0.65 0.64 0.74 0.80 0.68 0.41 0.29 0.34 0.51 0.42 0.25 0.26 0.18 0.19 0.29 0.39 0.43 0.45 0.35 0.39 0.34 0.38 0.42 0.42 0.48 0.43 0.39 0.35 0.44 0.49 0.44 0.51 0.53 0.56 0.41 0.40 0.54 0.47 0.56 0.53 0.36

The mean density of states of polymorph F3 at 900 K, per eV and atom, every 0.2 eV from -8 eV, with each ordering's valence top or Fermi level at 0:
0.14 0.27 0.26 0.21 0.27 0.30 0.39 0.33 0.12 0.18 0.17 0.44 0.54 0.47 0.62 0.68 0.76 0.91 0.84 0.86 0.88 0.93 0.80 0.87 0.90 0.94 0.92 0.74 0.58 0.65 0.64 0.74 0.80 0.68 0.41 0.29 0.34 0.51 0.42 0.25 0.26 0.18 0.19 0.29 0.39 0.43 0.45 0.35 0.39 0.34 0.38 0.42 0.42 0.48 0.43 0.39 0.35 0.44 0.49 0.44 0.51 0.53 0.56 0.41 0.40 0.54 0.47 0.56 0.53 0.36

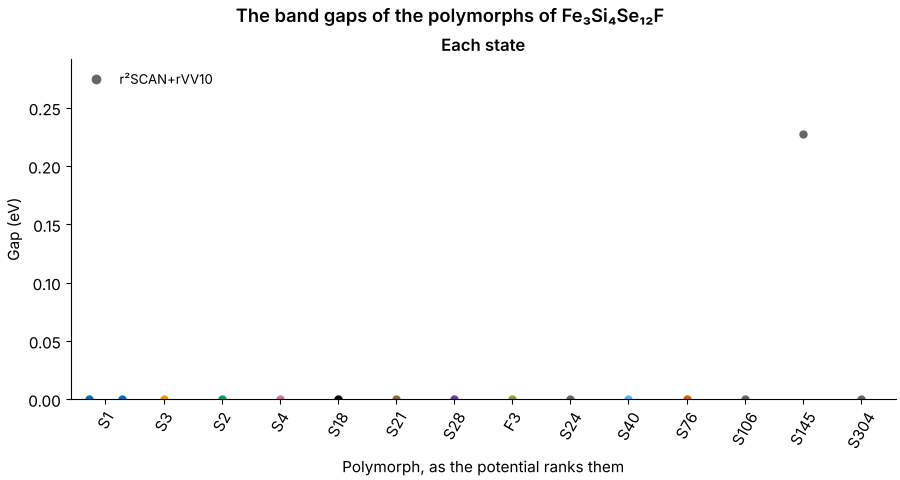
The gaps of each polymorph's states that have DFT (a metal counts as 0); in r²SCAN+rVV10 S1 has 0.00 eV.

